# Infrared spectrum and reflectivity: Mn3VSb3O13, polymorph F3

The nominal charges in Mn3VSb3O13 are Mn +2, V +5, Sb +5 and O -2.

The state of this polymorph that was run is F3-1.

## The lines

A vibration absorbs infrared light if it moves charge. Its dipole p is the sum over the atoms of the Born charge times the mass-weighted eigenvector over the root of the mass. The modes are from r²SCAN+rVV10 with a Hubbard U of 4.57 eV on Mn and 5.28 eV on V and the Born charges from HSE06, both in our DFT code. A line's strength, averaged over directions, is 974.88 |p|² in km/mol of cells, with p in e/√amu. For the strongest, at 488 cm⁻¹ (A), that is 974.88 × 1.09619 = 1068.7 km/mol, and the cell holds one formula unit.

The log of the vibrations tells of the spins and the U.

| cm⁻¹ | µm | Symmetry | Strength (km/mol per formula unit) | Share of all (%) | Share along x, y, z (%) | Kinetic energy and motion |
| --- | --- | --- | --- | --- | --- | --- |
| 93.6 | 106.8 | A | 49.4 | 0.3 | 65 0 35 | Sb 39%, Mn 30%, O 25% |
| 112.7 | 88.7 | A | 3.82 | 0.0 | 58 15 27 | Mn 48%, O 26%, Sb 19% |
| 120.2 | 83.2 | A | 43.3 | 0.3 | 53 1 46 | Sb 47%, O 26%, Mn 21% |
| 140.0 | 71.4 | A | 13.6 | 0.1 | 27 56 16 | Mn 61%, Sb 22% |
| 151.3 | 66.1 | A | 8.97 | 0.1 | 16 82 2 | Mn 61%, O 18%, Sb 17% |
| 157.0 | 63.7 | A | 172 | 1.1 | 2 47 51 | Mn 57%, Sb 19%, O 16% |
| 166.9 | 59.9 | A | 104 | 0.6 | 43 53 4 | Mn 35%, Sb 31%, O 29% |
| 183.3 | 54.6 | A | 12.7 | 0.1 | 46 32 21 | O 56%, Sb 25%, Mn 19% |
| 187.7 | 53.3 | A | 0.689 | 0.0 | 21 41 38 | O 67%, Sb 22% |
| 196.3 | 50.9 | A | 49.6 | 0.3 | 65 12 22 | Mn 57%, O 23%, Sb 19% |
| 203.1 | 49.2 | A | 29.8 | 0.2 | 50 0 50 | O 41%, Sb 39% |
| 209.8 | 47.7 | A | 21.9 | 0.1 | 41 4 55 | O 45%, Sb 26%, Mn 25% |
| 216.5 | 46.2 | A | 312 | 1.9 | 52 43 5 | Sb 38%, Mn 30%, O 17% |
| 227.2 | 44.0 | A | 70.6 | 0.4 | 33 67 0 | Mn 48%, O 22%, Sb 22% |
| 228.0 | 43.9 | A | 104 | 0.6 | 38 35 28 | Mn 43%, O 30%, Sb 25% |
| 238.6 | 41.9 | A | 35.7 | 0.2 | 3 44 53 | O 42%, Sb 25%, Mn 22% |
| 268.4 | 37.3 | A | 206 | 1.3 | 64 1 35 | O 67%, Sb 17% |
| 273.7 | 36.5 | A | 596 | 3.7 | 22 0 78 | O 59%, Mn 16%, Sb 15% |
| 281.2 | 35.6 | A | 45.1 | 0.3 | 3 97 1 | O 67%, Sb 17% |
| 287.5 | 34.8 | A | 47.2 | 0.3 | 49 41 10 | O 64%, Sb 21% |
| 290.3 | 34.4 | A | 66.5 | 0.4 | 11 85 4 | O 68%, Sb 21% |
| 299.3 | 33.4 | A | 99.3 | 0.6 | 91 9 0 | O 59%, Sb 26% |
| 300.1 | 33.3 | A | 133 | 0.8 | 67 12 22 | O 55%, Mn 31% |
| 320.8 | 31.2 | A | 576 | 3.5 | 10 8 82 | O 68% |
| 323.5 | 30.9 | A | 233 | 1.4 | 5 85 10 | O 56%, Mn 22%, Sb 18% |
| 327.4 | 30.5 | A | 306 | 1.9 | 14 60 26 | O 48%, Mn 24%, V 17% |
| 340.9 | 29.3 | A | 287 | 1.8 | 48 18 34 | O 78% |
| 356.1 | 28.1 | A | 73.6 | 0.5 | 75 0 24 | O 83% |
| 363.0 | 27.6 | A | 375 | 2.3 | 10 89 1 | O 71% |
| 385.3 | 26.0 | A | 545 | 3.4 | 57 38 5 | O 80% |
| 392.0 | 25.5 | A | 351 | 2.2 | 29 69 2 | O 83% |
| 406.8 | 24.6 | A | 633 | 3.9 | 1 99 0 | O 57%, V 33% |
| 410.2 | 24.4 | A | 123 | 0.8 | 0 92 7 | O 76% |
| 438.7 | 22.8 | A | 389 | 2.4 | 17 81 2 | O 70%, V 22% |
| 443.3 | 22.6 | A | 387 | 2.4 | 12 19 69 | O 93% |
| 455.1 | 22.0 | A | 400 | 2.5 | 23 1 76 | O 89% |
| 473.1 | 21.1 | A | 431 | 2.7 | 13 77 10 | O 90% |
| 487.8 | 20.5 | A | 1069 | 6.6 | 0 69 31 | O 87% |
| 506.7 | 19.7 | A | 1030 | 6.3 | 21 0 79 | O 90% |
| 520.0 | 19.2 | A | 253 | 1.6 | 75 0 24 | O 95% |
| 525.2 | 19.0 | A | 229 | 1.4 | 13 30 57 | O 92% |
| 532.9 | 18.8 | A | 663 | 4.1 | 95 4 0 | O 90% |
| 536.9 | 18.6 | A | 87.5 | 0.5 | 0 98 2 | O 90% |
| 546.1 | 18.3 | A | 687 | 4.2 | 12 11 78 | O 92% |
| 572.7 | 17.5 | A | 677 | 4.2 | 84 7 9 | O 91% |
| 579.6 | 17.3 | A | 456 | 2.8 | 79 3 18 | O 94% |
| 602.8 | 16.6 | A | 332 | 2.0 | 7 93 0 | O 94% |
| 619.9 | 16.1 | A | 573 | 3.5 | 37 11 52 | O 95% |
| 632.3 | 15.8 | A | 470 | 2.9 | 22 24 54 | O 91% |
| 647.8 | 15.4 | A | 330 | 2.0 | 75 22 2 | O 90% |
| 672.1 | 14.9 | A | 83.1 | 0.5 | 49 51 0 | O 94% |
| 689.5 | 14.5 | A | 17.2 | 0.1 | 25 21 54 | O 98% |
| 705.1 | 14.2 | A | 498 | 3.1 | 3 5 92 | O 96% |
| 716.7 | 14.0 | A | 99.6 | 0.6 | 23 2 76 | O 97% |
| 748.5 | 13.4 | A | 253 | 1.6 | 79 4 17 | O 94% |
| 774.7 | 12.9 | A | 227 | 1.4 | 85 12 3 | O 95% |
| 871.4 | 11.5 | A | 885 | 5.4 | 76 1 23 | O 82%, V 17%; stretches V–O |

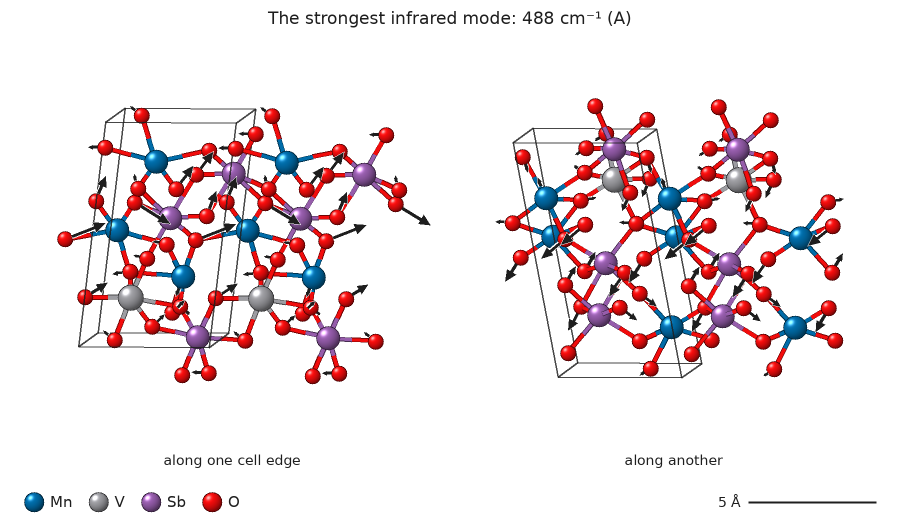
The strongest infrared mode of polymorph F3 of Mn3VSb3O13, at 488 cm⁻¹ (A). Its kinetic energy and motion: O 87%. The arrows give the atoms' displacements, much enlarged and seen along two edges of the cell. Those under 15% of the largest are left out.

## The spectrum

A line's oscillator tensor is S(αβ) = 4π(e²/4πε₀) p(α) p(β)/V, with e²/4πε₀ = 14.400 eV Å and V = 236.74 Å³, times 521.47² to put it in cm⁻². With ε∞, from the permittivity's run, in the last row:

| cm⁻¹ | S xx | yy | zz | yz | xz | xy |
| --- | --- | --- | --- | --- | --- | --- |
| 93.6 | 6821 | 12 | 3689 | 208 | 5016 | 282 |
| 112.7 | 469 | 125 | 219 | -166 | 321 | -242 |
| 120.2 | 4927 | 57 | 4246 | -491 | 4574 | -528 |
| 140.0 | 788 | 1631 | 475 | 880 | -611 | -1134 |
| 151.3 | 297 | 1577 | 38 | 246 | -107 | -685 |
| 157.0 | 837 | 17106 | 18645 | 17859 | -3950 | -3783 |
| 166.9 | 9530 | 11853 | 835 | -3147 | 2822 | -10628 |
| 183.3 | 1254 | 880 | 583 | 716 | 855 | 1050 |
| 187.7 | 31 | 60 | 55 | 58 | 42 | 44 |
| 196.3 | 6890 | 1311 | 2381 | -1767 | -4050 | 3006 |
| 203.1 | 3160 | 30 | 3171 | 310 | 3165 | 309 |
| 209.8 | 1907 | 193 | 2578 | -705 | -2217 | 606 |
| 216.5 | 34633 | 28688 | 3294 | -9721 | 10681 | -31521 |
| 227.2 | 4969 | 10089 | 1 | -115 | -80 | 7081 |
| 228.0 | 8385 | 7681 | 6191 | 6896 | -7205 | -8026 |
| 238.6 | 239 | 3312 | 4056 | 3665 | -984 | -889 |
| 268.4 | 28218 | 234 | 15390 | -1897 | 20839 | -2569 |
| 273.7 | 28269 | 98 | 98703 | -3116 | -52822 | 1668 |
| 281.2 | 251 | 9284 | 81 | 866 | -142 | -1526 |
| 287.5 | 4961 | 4135 | 973 | -2005 | 2196 | -4529 |
| 290.3 | 1630 | 12014 | 531 | 2526 | -930 | -4425 |
| 299.3 | 19174 | 1915 | 72 | -372 | 1178 | -6059 |
| 300.1 | 18867 | 3353 | 6137 | -4537 | 10761 | -7954 |
| 320.8 | 11714 | 10028 | 101164 | -31852 | -34425 | 10839 |
| 323.5 | 2376 | 42255 | 5042 | 14596 | -3461 | -10019 |
| 327.4 | 9387 | 39157 | 16787 | -25638 | 12553 | -19172 |
| 340.9 | 29677 | 11047 | 20554 | -15069 | -24698 | 18106 |
| 356.1 | 11800 | 53 | 3834 | -450 | 6726 | -789 |
| 363.0 | 7828 | 71383 | 651 | -6816 | -2257 | 23639 |
| 385.3 | 66775 | 44109 | 5251 | 15219 | -18725 | -54271 |
| 392.0 | 21522 | 51825 | 1477 | 8749 | 5638 | 33397 |
| 406.8 | 878 | 133783 | 323 | 6576 | -533 | -10841 |
| 410.2 | 103 | 24134 | 1936 | 6835 | 446 | 1575 |
| 438.7 | 14198 | 66873 | 1804 | 10983 | 5061 | 30813 |
| 443.3 | 9613 | 15712 | 57280 | 30000 | 23465 | 12290 |
| 455.1 | 19338 | 1036 | 64921 | -8200 | 35432 | -4475 |
| 473.1 | 12322 | 70305 | 9227 | 25470 | -10663 | -29432 |
| 487.8 | 25 | 157809 | 70004 | 105106 | -1316 | -1975 |
| 506.7 | 45246 | 365 | 173917 | 7963 | 88708 | 4062 |
| 520.0 | 40627 | 166 | 13073 | -1474 | -23046 | 2599 |
| 525.2 | 6148 | 14686 | 27912 | -20246 | -13099 | 9502 |
| 532.9 | 134765 | 6125 | 560 | 1851 | 8684 | 28731 |
| 536.9 | 25 | 18317 | 310 | 2381 | -87 | -670 |
| 546.1 | 17009 | 15403 | 114100 | -41923 | -44054 | 16186 |
| 572.7 | 120935 | 10793 | 12615 | 11669 | -39059 | -36129 |
| 579.6 | 76810 | 2740 | 17652 | -6955 | -36822 | 14507 |
| 602.8 | 4712 | 66100 | 69 | -2129 | -568 | 17649 |
| 619.9 | 45382 | 13031 | 63778 | 28828 | 53799 | 24318 |
| 632.3 | 21728 | 24153 | 54268 | -36204 | 34339 | -22909 |
| 647.8 | 52844 | 15825 | 1723 | 5221 | -9541 | -28918 |
| 672.1 | 8728 | 8965 | 33 | 544 | 537 | 8846 |
| 689.5 | 920 | 778 | 1964 | -1236 | -1344 | 846 |
| 705.1 | 3070 | 5417 | 97659 | -23001 | 17316 | -4078 |
| 716.7 | 4821 | 358 | 16051 | -2397 | -8797 | 1314 |
| 748.5 | 42836 | 1924 | 9205 | -4209 | -19857 | 9079 |
| 774.7 | 41058 | 5866 | 1497 | -2964 | -7841 | 15519 |
| 871.4 | 143687 | 1762 | 43250 | -8729 | -78832 | 15910 |
| ε∞ | 4.329 | 4.191 | 4.248 | 0.085 | -0.113 | 0.007 |

Each line is a damped oscillator, which adds S/(ω₀² − ω² − iγω) to ε∞. A harmonic calculation gives no γ, so for drawing and tabulating the curves it is set to 3 cm⁻¹ plus 2% of ω₀, which is a setting and not a result. The peaks' heights rest on that, and their areas don't. With the complex index N = √ε, the reflectivity at normal incidence is |(N − 1)/(N + 1)|² and the absorption coefficient is 4πω Im N, with ω in cm⁻¹. Where a line is strong enough for its longitudinal frequency to lie well above it compared with the damping, the real part of the permittivity along its polarisation is negative over much of the range between the two, so light of that polarisation is strongly reflected there (a reststrahlen band), with a peak reflectivity that depends on the assumed damping. The permittivity has off-diagonal entries, which mix the polarisations, so these curves from its diagonal are approximate.

| cm⁻¹ | ε xx (real, imaginary) | ε yy (real, imaginary) | ε zz (real, imaginary) | Reflectivity along x, y, z (%) | Mean absorption (cm⁻¹) |
| --- | --- | --- | --- | --- | --- |
| 10 | 12.21, 0.01 | 12.04, 0.01 | 12.23, 0.01 | 30.8 30.5 30.8 | 0.193 |
| 20 | 12.27, 0.03 | 12.07, 0.02 | 12.28, 0.02 | 30.9 30.6 30.9 | 0.792 |
| 30 | 12.37, 0.04 | 12.13, 0.03 | 12.36, 0.04 | 31.1 30.7 31.0 | 1.86 |
| 40 | 12.54, 0.06 | 12.21, 0.04 | 12.50, 0.05 | 31.3 30.8 31.2 | 3.55 |
| 50 | 12.78, 0.09 | 12.32, 0.05 | 12.68, 0.07 | 31.7 31.0 31.5 | 6.18 |
| 60 | 13.16, 0.14 | 12.47, 0.06 | 12.96, 0.10 | 32.2 31.2 31.9 | 10.5 |
| 70 | 13.79, 0.23 | 12.65, 0.08 | 13.40, 0.17 | 33.1 31.5 32.6 | 19.1 |
| 80 | 15.11, 0.57 | 12.89, 0.10 | 14.24, 0.36 | 34.9 31.8 33.8 | 45.3 |
| 90 | 19.85, 4.93 | 13.20, 0.13 | 16.98, 2.74 | 41.0 32.3 37.5 | 339 |
| 100 | 8.54, 2.14 | 13.58, 0.17 | 11.13, 1.27 | 24.9 32.8 29.2 | 241 |
| 110 | 12.74, 1.34 | 14.18, 0.33 | 13.89, 0.95 | 31.8 33.7 33.4 | 165 |
| 120 | 11.78, 7.96 | 14.75, 0.44 | 13.27, 6.87 | 35.7 34.5 36.0 | 1043 |
| 130 | 10.57, 0.90 | 16.05, 0.62 | 12.42, 0.91 | 28.1 36.1 31.2 | 188 |
| 140 | 12.20, 1.49 | 17.47, 2.98 | 14.69, 1.48 | 31.0 38.1 34.5 | 447 |
| 150 | 13.67, 1.11 | 21.65, 5.09 | 19.04, 3.49 | 33.1 42.5 39.8 | 686 |
| 160 | 15.50, 2.41 | 8.01, 11.33 | 3.02, 10.13 | 35.8 38.4 37.9 | 2655 |
| 170 | 9.01, 5.16 | 4.08, 7.04 | 8.41, 1.74 | 29.3 29.8 24.4 | 1816 |
| 180 | 13.28, 1.75 | 9.90, 1.74 | 11.38, 1.04 | 32.7 27.3 29.6 | 505 |
| 190 | 15.97, 2.42 | 12.38, 1.37 | 13.12, 1.24 | 36.3 31.3 32.3 | 531 |
| 200 | 14.98, 5.25 | 14.59, 1.92 | 13.75, 2.85 | 36.5 34.5 33.7 | 1091 |
| 210 | 19.88, 7.92 | 20.36, 5.35 | 13.36, 3.39 | 42.3 41.6 33.5 | 1689 |
| 220 | 2.56, 13.69 | 6.56, 12.01 | 13.54, 2.68 | 44.4 39.5 33.4 | 4271 |
| 230 | 2.95, 7.78 | 3.30, 9.17 | 13.40, 4.11 | 32.5 35.6 33.9 | 3843 |
| 240 | 7.85, 2.08 | 6.50, 3.28 | 14.72, 3.43 | 23.5 22.4 35.2 | 1444 |
| 250 | 11.96, 1.84 | 9.45, 1.18 | 18.58, 2.36 | 30.8 26.2 39.1 | 765 |
| 260 | 17.40, 4.30 | 11.88, 1.05 | 25.82, 5.66 | 38.5 30.4 45.7 | 1326 |
| 270 | 12.49, 18.87 | 14.37, 1.64 | 30.99, 31.17 | 47.6 34.1 57.2 | 5670 |
| 280 | 3.42, 7.00 | 16.68, 5.62 | -8.00, 14.82 | 30.0 38.4 61.9 | 6664 |
| 290 | 9.05, 6.35 | 13.50, 7.98 | 3.94, 4.90 | 31.1 37.2 23.4 | 3801 |
| 300 | 5.53, 15.49 | 13.98, 4.69 | 10.08, 5.66 | 44.9 35.0 31.3 | 4795 |
| 310 | 4.48, 4.08 | 18.94, 4.25 | 17.51, 7.28 | 21.2 39.9 40.1 | 2890 |
| 320 | 8.54, 6.88 | 25.31, 17.07 | 14.42, 36.24 | 31.4 49.8 58.9 | 8342 |
| 330 | 6.46, 5.83 | 1.74, 16.72 | -8.75, 13.22 | 27.6 49.0 63.4 | 10105 |
| 340 | 7.70, 10.35 | 8.26, 7.70 | -2.24, 9.19 | 36.8 32.6 46.7 | 7495 |
| 350 | 5.59, 4.66 | 13.57, 5.43 | -1.44, 3.38 | 24.0 35.1 37.7 | 4753 |
| 360 | 6.23, 5.45 | 19.54, 16.76 | 1.12, 2.24 | 26.5 47.5 13.1 | 5437 |
| 370 | 8.45, 3.79 | 6.85, 9.97 | 3.49, 1.31 | 26.6 36.1 10.9 | 4030 |
| 380 | 14.08, 9.87 | 17.45, 11.11 | 5.62, 1.58 | 39.4 42.6 17.6 | 4539 |
| 390 | -1.04, 14.20 | 12.46, 21.41 | 5.89, 1.87 | 49.6 49.8 18.7 | 9190 |
| 400 | -1.13, 4.12 | 13.40, 19.37 | 7.40, 1.25 | 35.6 48.1 21.8 | 6914 |
| 410 | 2.49, 1.93 | -10.46, 30.13 | 9.00, 1.63 | 10.5 66.8 25.5 | 9355 |
| 420 | 5.02, 1.44 | -6.29, 8.46 | 11.01, 1.73 | 15.8 59.7 29.2 | 6124 |
| 430 | 7.42, 2.13 | 3.34, 7.80 | 14.34, 3.25 | 22.6 32.2 34.6 | 4354 |
| 440 | 7.27, 5.20 | -0.98, 16.93 | 17.23, 11.10 | 27.2 52.1 42.4 | 9557 |
| 450 | 6.76, 4.23 | -2.40, 6.65 | 10.29, 12.86 | 24.6 45.1 41.0 | 8884 |
| 460 | 5.41, 3.59 | 4.41, 5.56 | 2.69, 9.98 | 21.1 25.6 37.9 | 7421 |
| 470 | 7.51, 3.21 | 9.53, 13.66 | 8.13, 5.90 | 24.2 41.9 29.4 | 6771 |
| 480 | 7.76, 2.44 | 4.91, 16.51 | 12.83, 8.14 | 23.7 46.5 36.8 | 8045 |
| 490 | 10.59, 2.46 | -12.16, 24.70 | 8.71, 14.80 | 28.9 67.5 43.3 | 14136 |
| 500 | 14.07, 5.38 | -12.07, 6.80 | 13.71, 16.56 | 35.6 77.4 45.7 | 13148 |
| 510 | 11.32, 9.55 | -6.50, 3.34 | -6.06, 23.93 | 37.2 73.4 61.6 | 16812 |
| 520 | 12.36, 12.59 | -2.83, 3.55 | -3.92, 11.31 | 41.3 49.9 52.7 | 13857 |
| 530 | 9.90, 19.87 | -2.30, 4.75 | -2.19, 8.21 | 48.7 44.0 45.6 | 14959 |
| 540 | -2.77, 12.28 | -3.26, 4.84 | 3.09, 11.05 | 50.8 50.1 39.6 | 15720 |
| 550 | 0.94, 6.82 | -3.54, 3.16 | -8.16, 12.99 | 33.2 57.5 62.3 | 16557 |
| 560 | 6.80, 6.81 | -1.66, 1.77 | -5.63, 4.62 | 29.9 46.9 64.0 | 12104 |
| 570 | 8.77, 17.52 | -0.13, 2.38 | -2.19, 4.13 | 46.4 22.9 43.6 | 12656 |
| 580 | -6.71, 17.28 | 0.17, 2.28 | -2.35, 4.27 | 60.1 19.5 44.7 | 15748 |
| 590 | -6.88, 6.23 | 2.07, 2.75 | -1.13, 2.27 | 64.8 14.5 35.7 | 12415 |
| 600 | -2.62, 3.72 | 2.20, 7.23 | 1.23, 2.11 | 47.7 31.9 11.9 | 10823 |
| 610 | 0.28, 3.88 | -2.74, 4.93 | 3.73, 3.80 | 25.8 46.8 19.6 | 10945 |
| 620 | 0.04, 6.77 | -1.57, 3.61 | 1.96, 8.80 | 35.6 38.8 36.3 | 13949 |
| 630 | -0.89, 5.34 | -1.29, 3.76 | -1.43, 7.98 | 36.1 36.5 42.7 | 14730 |
| 640 | -0.37, 4.94 | -1.97, 2.72 | -4.02, 4.16 | 32.6 44.6 56.6 | 14681 |
| 650 | -2.81, 5.92 | -2.06, 2.34 | -2.20, 1.92 | 46.8 47.7 53.2 | 14627 |
| 660 | -2.62, 2.49 | -1.46, 1.22 | -0.65, 1.22 | 53.2 51.0 32.5 | 11253 |
| 670 | -1.28, 1.89 | -0.86, 1.32 | 0.69, 1.11 | 39.8 36.5 7.2 | 8408 |
| 680 | -0.76, 1.23 | -0.86, 0.85 | 2.03, 1.42 | 35.2 45.0 7.3 | 7226 |
| 690 | 0.16, 0.90 | -0.32, 0.59 | 3.54, 2.61 | 13.2 33.1 15.1 | 5696 |
| 700 | 0.94, 0.89 | 0.09, 0.65 | 4.09, 6.65 | 4.1 15.1 28.7 | 6787 |
| 710 | 1.44, 1.01 | 0.05, 0.59 | -2.48, 7.15 | 4.3 16.8 45.7 | 9400 |
| 720 | 1.81, 1.06 | 0.32, 0.34 | -3.16, 3.38 | 5.1 7.7 53.3 | 7898 |
| 730 | 2.59, 1.12 | 0.64, 0.25 | -1.97, 1.54 | 7.5 1.8 54.5 | 6081 |
| 740 | 3.45, 2.17 | 0.91, 0.26 | -0.88, 1.14 | 13.3 0.5 39.5 | 5485 |
| 750 | 1.88, 3.69 | 1.05, 0.32 | -0.63, 1.18 | 19.4 0.6 32.6 | 6942 |
| 760 | 1.51, 2.24 | 1.23, 0.28 | -0.33, 0.66 | 12.1 0.7 31.5 | 5174 |
| 770 | 2.06, 2.97 | 1.38, 0.44 | 0.16, 0.48 | 15.6 1.5 13.3 | 4783 |
| 780 | 0.22, 2.61 | 1.19, 0.41 | 0.47, 0.38 | 20.6 1.0 4.5 | 5024 |
| 790 | 0.63, 1.14 | 1.32, 0.20 | 0.79, 0.28 | 7.9 0.7 0.9 | 2704 |
| 800 | 1.37, 0.69 | 1.49, 0.13 | 1.09, 0.23 | 2.5 1.1 0.4 | 1502 |
| 810 | 1.97, 0.55 | 1.63, 0.10 | 1.36, 0.22 | 3.6 1.5 0.8 | 1107 |
| 820 | 2.53, 0.55 | 1.76, 0.08 | 1.61, 0.22 | 5.7 2.0 1.6 | 997 |
| 830 | 3.11, 0.65 | 1.87, 0.07 | 1.88, 0.25 | 8.2 2.4 2.6 | 1055 |
| 840 | 3.82, 0.93 | 1.97, 0.07 | 2.17, 0.34 | 11.2 2.8 3.9 | 1317 |
| 850 | 4.75, 1.64 | 2.06, 0.07 | 2.53, 0.54 | 15.4 3.2 5.7 | 2015 |
| 860 | 5.77, 3.74 | 2.15, 0.09 | 2.91, 1.17 | 22.1 3.6 8.7 | 4012 |
| 870 | 2.89, 8.04 | 2.19, 0.14 | 2.11, 2.47 | 33.2 3.8 12.9 | 9048 |
| 880 | -1.99, 4.76 | 2.20, 0.10 | 0.71, 1.48 | 41.9 3.8 9.8 | 9603 |
| 890 | -1.29, 1.93 | 2.27, 0.06 | 0.98, 0.62 | 39.6 4.1 2.2 | 6208 |
| 900 | -0.35, 0.98 | 2.34, 0.05 | 1.32, 0.33 | 26.9 4.4 1.0 | 3738 |
| 910 | 0.30, 0.59 | 2.41, 0.04 | 1.56, 0.21 | 9.1 4.7 1.4 | 1996 |
| 920 | 0.75, 0.40 | 2.47, 0.04 | 1.75, 0.15 | 1.7 4.9 2.0 | 1126 |
| 930 | 1.08, 0.29 | 2.52, 0.03 | 1.90, 0.12 | 0.5 5.2 2.6 | 748 |
| 940 | 1.34, 0.22 | 2.57, 0.03 | 2.02, 0.10 | 0.7 5.4 3.0 | 551 |
| 950 | 1.54, 0.18 | 2.62, 0.03 | 2.12, 0.08 | 1.3 5.6 3.5 | 434 |
| 960 | 1.72, 0.15 | 2.66, 0.03 | 2.21, 0.07 | 1.9 5.8 3.9 | 356 |
| 970 | 1.87, 0.12 | 2.71, 0.03 | 2.29, 0.06 | 2.4 5.9 4.2 | 302 |
| 980 | 1.99, 0.11 | 2.75, 0.03 | 2.37, 0.06 | 2.9 6.1 4.5 | 262 |
| 990 | 2.11, 0.09 | 2.79, 0.02 | 2.44, 0.05 | 3.4 6.3 4.8 | 231 |
| 1000 | 2.21, 0.08 | 2.82, 0.02 | 2.50, 0.05 | 3.8 6.4 5.1 | 207 |
| 1010 | 2.30, 0.07 | 2.86, 0.02 | 2.56, 0.04 | 4.2 6.6 5.3 | 187 |
| 1020 | 2.38, 0.07 | 2.89, 0.02 | 2.61, 0.04 | 4.6 6.7 5.5 | 171 |
| 1030 | 2.45, 0.06 | 2.92, 0.02 | 2.66, 0.04 | 4.9 6.9 5.8 | 157 |
| 1040 | 2.52, 0.06 | 2.96, 0.02 | 2.71, 0.03 | 5.2 7.0 6.0 | 146 |
| 1050 | 2.58, 0.05 | 2.99, 0.02 | 2.75, 0.03 | 5.4 7.1 6.1 | 135 |
| 1060 | 2.64, 0.05 | 3.01, 0.02 | 2.79, 0.03 | 5.7 7.2 6.3 | 127 |

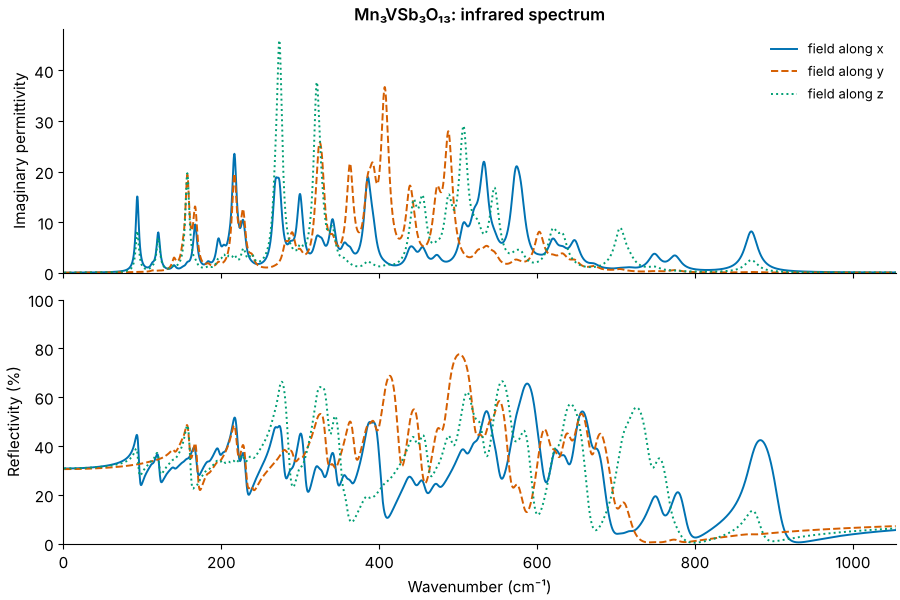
The imaginary permittivity (top) and the reflectivity at normal incidence (bottom) of polymorph F3 of Mn3VSb3O13, for light polarised along each Cartesian axis. Each line has an assumed width of 3 cm⁻¹ plus 2% of its frequency.

Without damping, the widest bands of negative permittivity are 872–908 cm⁻¹ along x; 488–521 cm⁻¹ along y; 717–743 cm⁻¹ along z.

The widest bands were found on a grid that stops at some weak modes' narrow breaks and steps over others; with no break under 0.5 cm⁻¹ ending one, the widest is 632–665 cm⁻¹ along z; only bands with an end that moves by over 3% are named, and only for this ordering.

## Error bars

The whole strength is 16255 ± 7 km/mol per formula unit. Worked out again, it changes by 6.0 with the field's response from the other k-mesh.

The error bars are numerical, and rounded up. They leave out the functional's own error, which is usually the larger, and all effects of temperature.

## Limits

Widths are assumed. Overtones, combinations, free carriers and the shifts that a powder's grains cause are left out.
